# Absorption with the atoms in motion: Se4Si3Cl4, polymorph S1

The nominal charges in Se4Si3Cl4 are Se +4, Si -4 and Cl -1.

## Absorption with the atoms in motion, of Se4Si3Cl4 in polymorph S1

Structure: S1 (P1), 22 atoms

Displacing a supercell's atoms lets light drive transitions that the static crystal forbids, by momentum or by symmetry, and it shifts and smears the allowed ones. So the independent-particle spectrum of the main supercell of 44 atoms, from the calculation of the gap against temperature, is compared at rest and as displaced for 300 K. Each is VASP's, in r²SCAN+rVV10 at the held density, on a 3×3×2 mesh of 9 distinct wave vectors, with Gaussians of 0.1 eV. It is used up to 5.34 eV, within which the empty bands cover every transition. The density comes from one wave vector and the mesh need not have the crystal's symmetry, so directions that should be alike can differ a little.

### At rest

The least gap on the mesh is 3.0283 eV. VASP printed these diagonal components:

```
  frequency dependent IMAGINARY DIELECTRIC FUNCTION (independent particle, no local field effects) density-density
     E(ev)      X         Y         Z
    2.000000    0.000000    0.000000    0.000000
    2.100000    0.000000    0.000000    0.000000
    2.200000    0.000000    0.000000    0.000000
    2.300000    0.000000    0.000000    0.000000
    2.400000    0.000000    0.000000    0.000000
    2.500000    0.000000    0.000000    0.000000
    2.600000    0.000000    0.000000    0.000000
    2.700000    0.000000    0.000000    0.000000
    2.800000    0.000000    0.000015    0.000000
    2.900000    0.000005    0.001123    0.000002
    3.000000    0.000820    0.011349    0.000249
    3.100000    0.028972    0.024282    0.006223
    3.200000    0.318636    0.160309    0.031020
    3.300000    1.190754    0.645342    0.077269
    3.400000    2.337013    1.122689    0.225354
    3.500000    2.959862    0.975156    0.282671
    3.600000    2.130520    1.245823    0.189134
    3.700000    2.066744    1.849381    0.166666
    3.800000    3.670068    2.375895    0.170235
    3.900000    4.099884    2.752760    0.176421
    4.000000    4.571626    3.723997    0.214026
    4.100000    4.566160    3.603248    0.395567
    4.200000    4.210744    2.183215    0.434311
    4.300000    3.108699    1.533466    0.499511
    4.400000    2.609514    1.840566    0.649920
    4.500000    3.845856    2.590532    0.764399
    4.600000    4.480502    2.880396    0.970796
    4.700000    3.892031    2.412770    1.131365
    4.800000    4.054658    2.793556    1.469323
    4.900000    3.688779    2.976957    1.924505
    5.000000    3.048521    3.612295    2.304424
    5.100000    3.666158    5.009027    2.889097
    5.200000    4.430126    4.521879    2.894983
    5.300000    3.625695    5.362559    3.338780
```

### At 300 K, pattern 1, forward

The least gap on the mesh is 2.7914 eV. VASP printed these diagonal components:

```
  frequency dependent IMAGINARY DIELECTRIC FUNCTION (independent particle, no local field effects) density-density
     E(ev)      X         Y         Z
    2.000000    0.000000    0.000000    0.000000
    2.100000    0.000000    0.000000    0.000000
    2.200000    0.000000    0.000000    0.000000
    2.300000    0.000000    0.000000    0.000000
    2.400000    0.000000    0.000000    0.000000
    2.500000    0.000000    0.000000    0.000000
    2.600000    0.000001    0.000002    0.000000
    2.700000    0.000419    0.000593    0.000020
    2.800000    0.022753    0.025245    0.000947
    2.900000    0.223743    0.167331    0.009020
    3.000000    0.628606    0.294876    0.034989
    3.100000    0.938020    0.432073    0.079317
    3.200000    1.268696    0.544670    0.114622
    3.300000    1.724140    0.840114    0.143726
    3.400000    2.135737    1.146179    0.194933
    3.500000    2.725585    1.378937    0.253678
    3.600000    3.240268    1.785105    0.268101
    3.700000    3.274128    2.036737    0.299249
    3.800000    3.664446    2.472611    0.322493
    3.900000    3.949698    2.732740    0.388822
    4.000000    4.002102    2.571480    0.517662
    4.100000    4.245020    2.536922    0.693912
    4.200000    4.094604    2.342200    0.823212
    4.300000    3.616357    2.410722    1.057254
    4.400000    3.783656    2.785658    1.264085
    4.500000    4.026440    3.180495    1.202639
    4.600000    3.671634    3.122493    1.251188
    4.700000    3.306493    3.063882    1.685503
    4.800000    3.563258    3.392340    2.062553
    4.900000    3.731734    3.509479    2.081147
    5.000000    3.948262    3.814285    2.103008
    5.100000    4.116191    4.506796    2.394517
    5.200000    4.189769    5.004455    2.753801
    5.300000    4.347670    5.157628    3.008965
```

### At 300 K, pattern 1, reversed

The least gap on the mesh is 2.6571 eV. VASP printed these diagonal components:

```
  frequency dependent IMAGINARY DIELECTRIC FUNCTION (independent particle, no local field effects) density-density
     E(ev)      X         Y         Z
    2.000000    0.000000    0.000000    0.000000
    2.100000    0.000000    0.000000    0.000000
    2.200000    0.000000    0.000000    0.000000
    2.300000    0.000000    0.000000    0.000000
    2.400000    0.000005    0.000038    0.000002
    2.500000    0.000752    0.002784    0.000230
    2.600000    0.020106    0.033001    0.005565
    2.700000    0.131104    0.085985    0.027675
    2.800000    0.459769    0.156237    0.045345
    2.900000    1.089392    0.353140    0.075285
    3.000000    1.370299    0.604677    0.163748
    3.100000    1.808685    0.973071    0.206374
    3.200000    2.382023    1.609858    0.172243
    3.300000    2.156438    1.968884    0.179169
    3.400000    2.616933    2.052883    0.199233
    3.500000    3.051155    2.225911    0.220442
    3.600000    3.065737    2.530390    0.275224
    3.700000    3.192129    2.970234    0.387843
    3.800000    3.314864    2.688046    0.387361
    3.900000    3.663773    2.243654    0.428015
    4.000000    3.762596    2.089916    0.560233
    4.100000    3.319359    2.359787    0.665278
    4.200000    3.111284    2.419783    0.797620
    4.300000    3.499467    2.505834    1.045402
    4.400000    3.554010    2.681647    1.151296
    4.500000    3.391422    2.897424    1.300170
    4.600000    3.392021    3.056657    1.651286
    4.700000    3.445592    3.398757    1.976168
    4.800000    3.481183    3.448905    2.089087
    4.900000    3.947370    3.661169    2.579764
    5.000000    4.483136    3.997935    3.062725
    5.100000    4.923532    4.686812    3.428818
    5.200000    5.057202    4.977932    3.617741
    5.300000    4.776963    4.640046    3.711410
```

### At 300 K, pattern 2, forward

The least gap on the mesh is 2.6862 eV. VASP printed these diagonal components:

```
  frequency dependent IMAGINARY DIELECTRIC FUNCTION (independent particle, no local field effects) density-density
     E(ev)      X         Y         Z
    2.000000    0.000000    0.000000    0.000000
    2.100000    0.000000    0.000000    0.000000
    2.200000    0.000000    0.000000    0.000000
    2.300000    0.000000    0.000000    0.000000
    2.400000    0.000011    0.000004    0.000000
    2.500000    0.001280    0.000439    0.000027
    2.600000    0.025153    0.008426    0.001229
    2.700000    0.103622    0.033388    0.010008
    2.800000    0.221322    0.063650    0.025420
    2.900000    0.666260    0.212188    0.054445
    3.000000    1.155700    0.525133    0.104363
    3.100000    1.874680    1.020064    0.161401
    3.200000    2.497858    1.442616    0.172513
    3.300000    2.498263    1.622395    0.181111
    3.400000    2.512835    2.149231    0.214323
    3.500000    3.431848    2.479648    0.252081
    3.600000    3.660557    2.736940    0.303610
    3.700000    3.588943    3.021166    0.363944
    3.800000    3.438777    2.926838    0.412769
    3.900000    3.417841    3.101202    0.485530
    4.000000    3.303028    2.916260    0.609369
    4.100000    3.233789    2.421020    0.810863
    4.200000    3.281620    2.245589    0.943462
    4.300000    3.175185    2.617534    0.964384
    4.400000    3.206603    2.832973    1.003857
    4.500000    3.695154    2.952818    1.290714
    4.600000    3.800561    3.439817    1.630313
    4.700000    3.304668    3.942131    1.993660
    4.800000    3.316167    4.217634    2.468139
    4.900000    3.909616    4.394230    2.951620
    5.000000    4.415515    4.805227    3.159639
    5.100000    4.434867    5.360312    3.359809
    5.200000    4.693530    5.573669    3.630794
    5.300000    5.286472    4.961292    3.850666
```

### At 300 K, pattern 2, reversed

The least gap on the mesh is 2.8753 eV. VASP printed these diagonal components:

```
  frequency dependent IMAGINARY DIELECTRIC FUNCTION (independent particle, no local field effects) density-density
     E(ev)      X         Y         Z
    2.000000    0.000000    0.000000    0.000000
    2.100000    0.000000    0.000000    0.000000
    2.200000    0.000000    0.000000    0.000000
    2.300000    0.000000    0.000000    0.000000
    2.400000    0.000000    0.000000    0.000000
    2.500000    0.000000    0.000000    0.000000
    2.600000    0.000000    0.000000    0.000000
    2.700000    0.000063    0.000066    0.000010
    2.800000    0.002307    0.002231    0.000572
    2.900000    0.043570    0.020727    0.007141
    3.000000    0.254763    0.074689    0.028258
    3.100000    0.452020    0.219884    0.063862
    3.200000    0.867708    0.456851    0.120203
    3.300000    1.613973    0.757959    0.186931
    3.400000    2.358496    1.197279    0.231061
    3.500000    2.744531    1.417314    0.219122
    3.600000    3.095506    1.660208    0.273044
    3.700000    3.280117    1.982213    0.346217
    3.800000    3.517166    2.307786    0.360153
    3.900000    3.821118    2.363729    0.403082
    4.000000    4.258844    2.460842    0.478777
    4.100000    4.244374    2.440817    0.531800
    4.200000    4.183981    2.214412    0.705649
    4.300000    4.317327    2.330434    0.901367
    4.400000    4.007246    2.170352    1.022115
    4.500000    3.860746    2.217123    1.210884
    4.600000    4.278783    2.486297    1.320649
    4.700000    4.126158    2.808912    1.470730
    4.800000    4.050002    2.877703    1.844143
    4.900000    3.690903    3.199089    2.166585
    5.000000    3.997776    3.849846    2.384912
    5.100000    4.424975    4.190823    2.624724
    5.200000    4.510702    4.293803    2.791543
    5.300000    4.634076    4.951565    2.981046
```

### The onset and the weight

VASP's data file has the same curves more finely. Averaged over the three directions, over steps of 0.02 eV, and over each pair of arrangements, they are:

```
E (eV), at rest, pattern 1, pattern 2
2.44 0.0000 0.0001 0.0000
2.46 0.0000 0.0001 0.0001
2.48 0.0000 0.0003 0.0001
2.50 0.0000 0.0007 0.0003
2.52 0.0000 0.0013 0.0006
2.54 0.0000 0.0023 0.0012
2.56 0.0000 0.0040 0.0022
2.58 0.0000 0.0064 0.0037
2.60 0.0000 0.0098 0.0058
2.62 0.0000 0.0143 0.0087
2.64 0.0000 0.0196 0.0122
2.66 0.0000 0.0259 0.0161
2.68 0.0000 0.0330 0.0203
2.70 0.0000 0.0410 0.0245
2.72 0.0000 0.0504 0.0285
2.74 0.0000 0.0617 0.0326
2.76 0.0000 0.0760 0.0374
2.78 0.0000 0.0946 0.0437
2.80 0.0000 0.1188 0.0528
2.82 0.0000 0.1492 0.0661
2.84 0.0000 0.1859 0.0843
2.86 0.0001 0.2278 0.1077
2.88 0.0002 0.2732 0.1358
2.90 0.0004 0.3195 0.1675
2.92 0.0007 0.3644 0.2018
2.94 0.0012 0.4062 0.2378
2.96 0.0020 0.4447 0.2752
2.98 0.0030 0.4808 0.3147
3.00 0.0041 0.5163 0.3574
3.02 0.0056 0.5534 0.4042
3.04 0.0074 0.5937 0.4558
3.06 0.0098 0.6382 0.5117
3.08 0.0137 0.6871 0.5709
3.10 0.0201 0.7398 0.6320
3.12 0.0310 0.7955 0.6934
3.14 0.0488 0.8528 0.7540
3.16 0.0763 0.9101 0.8133
3.18 0.1164 0.9650 0.8709
3.20 0.1709 1.0149 0.9261
3.22 0.2408 1.0577 0.9775
3.24 0.3249 1.0924 1.0243
3.26 0.4210 1.1202 1.0662
3.28 0.5262 1.1443 1.1049
3.30 0.6381 1.1691 1.1437
3.32 0.7550 1.1989 1.1868
3.34 0.8755 1.2364 1.2378
3.36 0.9975 1.2823 1.2986
3.38 1.1170 1.3348 1.3684
3.40 1.2273 1.3910 1.4439
3.42 1.3201 1.4473 1.5204
3.44 1.3874 1.5013 1.5927
3.46 1.4238 1.5514 1.6571
3.48 1.4283 1.5981 1.7116
3.50 1.4046 1.6426 1.7570
3.52 1.3609 1.6861 1.7963
3.54 1.3078 1.7299 1.8333
3.56 1.2561 1.7739 1.8714
3.58 1.2148 1.8178 1.9122
3.60 1.1897 1.8607 1.9549
3.62 1.1833 1.9014 1.9963
3.64 1.1961 1.9389 2.0328
3.66 1.2287 1.9724 2.0616
3.68 1.2831 2.0016 2.0824
3.70 1.3627 2.0265 2.0969
3.72 1.4705 2.0485 2.1082
3.74 1.6057 2.0693 2.1190
3.76 1.7610 2.0911 2.1311
3.78 1.9221 2.1152 2.1449
3.80 2.0701 2.1417 2.1607
3.82 2.1870 2.1688 2.1783
3.84 2.2633 2.1938 2.1979
3.86 2.3025 2.2140 2.2194
3.88 2.3215 2.2274 2.2422
3.90 2.3448 2.2341 2.2653
3.92 2.3944 2.2357 2.2874
3.94 2.4804 2.2351 2.3069
3.96 2.5964 2.2358 2.3225
3.98 2.7226 2.2407 2.3330
4.00 2.8344 2.2510 2.3374
4.02 2.9124 2.2656 2.3356
4.04 2.9488 2.2816 2.3278
4.06 2.9459 2.2951 2.3149
4.08 2.9118 2.3027 2.2985
4.10 2.8537 2.3030 2.2805
4.12 2.7752 2.2965 2.2633
4.14 2.6765 2.2861 2.2502
4.16 2.5575 2.2750 2.2443
4.18 2.4217 2.2672 2.2483
4.20 2.2761 2.2653 2.2630
4.22 2.1307 2.2708 2.2868
4.24 1.9956 2.2839 2.3157
4.26 1.8788 2.3035 2.3446
4.28 1.7851 2.3280 2.3684
4.30 1.7153 2.3560 2.3838
4.32 1.6683 2.3868 2.3895
4.34 1.6423 2.4203 2.3874
4.36 1.6371 2.4567 2.3810
4.38 1.6554 2.4959 2.3750
4.40 1.7022 2.5367 2.3744
4.42 1.7829 2.5766 2.3831
4.44 1.9001 2.6122 2.4037
4.46 2.0504 2.6400 2.4370
4.48 2.2227 2.6578 2.4826
4.50 2.3992 2.6660 2.5383
4.52 2.5595 2.6675 2.6006
4.54 2.6848 2.6670 2.6648
4.56 2.7631 2.6691 2.7262
4.58 2.7914 2.6770 2.7806
4.60 2.7751 2.6912 2.8254
4.62 2.7257 2.7105 2.8599
4.64 2.6573 2.7330 2.8855
4.66 2.5845 2.7575 2.9052
4.68 2.5214 2.7839 2.9225
4.70 2.4808 2.8130 2.9414
4.72 2.4732 2.8455 2.9651
4.74 2.5044 2.8816 2.9959
4.76 2.5727 2.9210 3.0344
4.78 2.6679 2.9628 3.0796
4.80 2.7717 3.0063 3.1290
4.82 2.8622 3.0515 3.1801
4.84 2.9205 3.0984 3.2305
4.86 2.9364 3.1473 3.2802
4.88 2.9125 3.1985 3.3308
4.90 2.8632 3.2519 3.3858
4.92 2.8115 3.3078 3.4486
4.94 2.7821 3.3665 3.5207
4.96 2.7961 3.4289 3.6012
4.98 2.8656 3.4960 3.6856
5.00 2.9913 3.5686 3.7684
5.02 3.1622 3.6474 3.8443
5.04 3.3577 3.7324 3.9107
5.06 3.5524 3.8227 3.9680
5.08 3.7226 3.9162 4.0188
5.10 3.8517 4.0091 4.0658
5.12 3.9335 4.0957 4.1105
5.14 3.9720 4.1693 4.1525
5.16 3.9784 4.2236 4.1899
5.18 3.9665 4.2554 4.2217
5.20 3.9494 4.2659 4.2489
5.22 3.9382 4.2613 4.2749
5.24 3.9420 4.2513 4.3047
5.26 3.9681 4.2460 4.3426
5.28 4.0230 4.2528 4.3899
5.30 4.1112 4.2747 4.4443
5.32 4.2333 4.3108 4.5001
```

Each is summed from zero, a row standing for 0.01 eV on either side, and the table gives the photon energy by which the area reaches each value. Areas are used since the mesh leaves spikes in the curve itself.

| Area under ε₂ from zero (eV) | Reached at rest by (eV) | At 300 K, pattern 1 (eV) | At 300 K, pattern 2 (eV) | Shift (meV) |
| --- | --- | --- | --- | --- |
| 0.01 | 3.209 | 2.800 | 2.861 | −379 ± 31 |
| 0.03 | 3.270 | 2.896 | 2.965 | −340 ± 34 |
| 0.1 | 3.364 | 3.047 | 3.115 | −283 ± 34 |
| 0.3 | 3.516 | 3.271 | 3.324 | −219 ± 26 |
| 1 | 3.931 | 3.708 | 3.723 | −216 ± 7 |
| 3 | 4.770 | 4.565 | 4.580 | −197 ± 7 |

The area in each window, in eV, shows how the motion changes the absorption there.

| Window (eV) | At rest | At 300 K |
| --- | --- | --- |
| 2.5 to 3.0 | 0.0002 | 0.0573 ± 0.0161 |
| 3.0 to 3.5 | 0.2777 | 0.5298 ± 0.0093 |
| 3.5 to 4.0 | 0.9029 | 1.0381 ± 0.0159 |
| 4.0 to 4.5 | 1.1133 | 1.1820 ± 0.0104 |
| 4.5 to 5.0 | 1.3596 | 1.5138 ± 0.0288 |

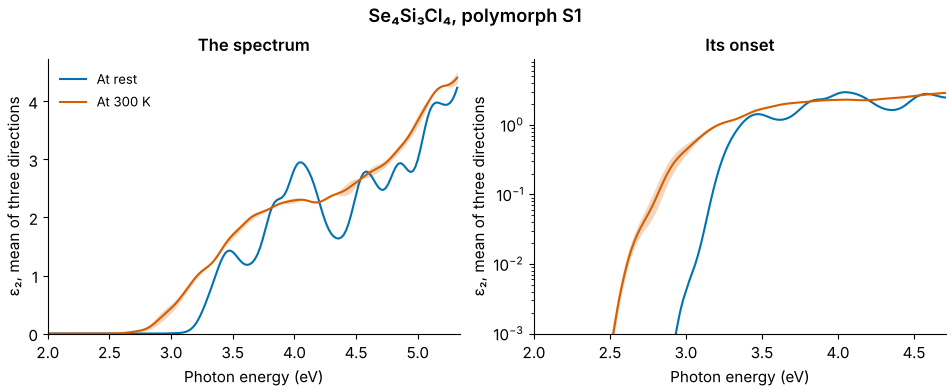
The imaginary part of the permittivity in a supercell of 44 atoms, at rest and displaced as at 300 K, on a linear and a logarithmic scale. The shading spans the two pairs of arrangements. Both curves have the same Gaussian smearing of 0.1 eV.

### Limits

The mesh's least gap at rest is 3.03 eV, against 3.02 eV at the wave vectors where the gap's shift was first followed,
  and 2.97 eV on a later band path. A mesh this coarse can leave false peaks in either curve, and no finer one was tried.

The smallest areas can follow the smearing's tail and each arrangement's outermost levels, whose least gaps on the mesh are 2.79, 2.66, 2.69 and 2.88 eV. Those depend on the supercell's size, so these shifts aren't the gap's.

These arrangements are among those used for the gap against temperature, so agreement with its shifts is no independent check.

Electrons and holes don't interact, the gap is that of r²SCAN+rVV10, and spin–orbit coupling, thermal expansion and polar waves longer than the supercell are left out.

The bars are half the difference between two pairs of arrangements, and at least one in the last digit. They cover sampling alone, and two pairs can agree by chance.

The displacements are those of PET-MAD's harmonic phonons, and DFT's restoring work on them is 1.16 times the harmonic one.

### Wall time and hardware

VASP, r²SCAN+rVV10, self-consistent density and optical spectrum of a supercell of 44 atoms: 3 min of wall time in one run, on 60 virtual x86-64 CPUs of shared hosts, with one rank on each or on every other one
VASP, r²SCAN+rVV10, self-consistent density and optical spectrum of a supercell of 44 atoms: a median of 7 min of wall time each (7 to 16 over 4 runs, to the nearest minute), on 16 virtual x86-64 CPUs of shared hosts
